# Thermal conductivity of the lattice: Sr4Cu8Si5Se3O24, polymorph S12

The DFT runs are in VASP (r²SCAN+rVV10).

The nominal charges in Sr4Cu8Si5Se3O24 are Sr +2, Cu +1, Si +4, Se +4 and O -2.

The phonons here are calculated in the learned interatomic potential that was used for the structure search.

Phonons carry heat in two ways. Each mode travels as a particle until it is scattered, which gives κ = Σ c·v·v·τ/V from its heat capacity c, group velocity v and lifetime τ. Where branches lie closer together than their widths, heat also passes between them like a wave. That second part, the coherence, comes from the terms of the Green–Kubo formula that join two different branches at one wave vector, each weighted by a Lorentzian of their difference in frequency with the sum of their widths. It is negligible in simple crystals, but its share grows with temperature, and it can dominate in large or soft cells. Both need the modes' widths, and so the cubic part of the energy.

## Polymorph S12

The structure (44 atoms in the primitive cell) is at rest in the potential, and its harmonic constants come from a supercell of 3168 atoms.

### How anharmonic it is

Six supercells were drawn at each temperature from the harmonic phonons' own distribution of displacements, with zero-point motion and without modes under 0.3 THz. The measure is the rms of the force that the harmonic constants miss, over the rms of the whole force. The test's supercell is smaller than the phonons', and has harmonic constants of its own. Perturbation theory is taken here to be rough where that passes 0.4.

| T (K) | All atoms | O | Si | Cu | Se | Sr |
| --- | --- | --- | --- | --- | --- | --- |
| 100 | 0.190 | 0.188 | 0.184 | 0.223 | 0.199 | 0.227 |
| 300 | 0.238 | 0.242 | 0.199 | 0.310 | 0.263 | 0.298 |
| 600 | 0.346 | 0.364 | 0.252 | 0.434 | 0.354 | 0.434 |

### Third-order force constants

Each atom of the primitive cell was moved by ±0.03 Å along each axis, together with each atom within 5.06 Å of it, in a supercell of 176 atoms. That took 63,864 supercells. From the force F on a third atom, Φ = −[F(+,+) − F(+,−) − F(−,+) + F(−,−)]/(4h²), where h is the step. The constants were kept for the 34,286 ordered sets of three atoms, the first in the primitive cell, that all lie within that range of one another. They should not depend on the order of the three, and averaging over the orders changed them by 0.27%. They should also sum to zero over any one atom, since moving the whole crystal costs nothing. The cut-off breaks that rule slightly, and restoring it changed them by 0.47%.

### Widths

A mode decays into two others, or merges with one, at a rate given by the golden rule, and its width is that rate over 2π. The sum runs over a mesh of 108 wave vectors, of which 56 are distinct, with tetrahedra for the conservation of energy. Natural isotopes add a width that doesn't depend on temperature. Widths here are full widths in THz, and a lifetime is τ = 1/(2π × width). These are the optical modes at Γ. The rule fails for a mode that is wider than its frequency, and overstates the isotopes' width in a flat branch. No separate long-range electric term is added to the phonons, so the splitting of longitudinal from transverse optical modes is missing at Γ and rough near it.

| Mode | THz | Width at 100 K | 300 K | 600 K | From isotopes | Lifetime at 300 K (ps) |
| --- | --- | --- | --- | --- | --- | --- |
| 4 | 1.44 | 0.0153 | 0.0544 | 0.1112 | 0.0002 | 2.91 |
| 5 | 1.58 | 0.0226 | 0.0818 | 0.1681 | 0.0002 | 1.94 |
| 6 | 1.71 | 0.0360 | 0.1236 | 0.2513 | 0.0003 | 1.28 |
| 7 | 1.86 | 0.0176 | 0.0633 | 0.1295 | 0.0003 | 2.50 |
| 8 | 1.89 | 0.0320 | 0.1132 | 0.2314 | 0.0003 | 1.40 |
| 9 | 1.97 | 0.0187 | 0.0668 | 0.1364 | 0.0003 | 2.37 |
| 10 | 2.10 | 0.0198 | 0.0689 | 0.1408 | 0.0005 | 2.29 |
| 11 | 2.16 | 0.0180 | 0.0648 | 0.1325 | 0.0005 | 2.44 |
| 12 | 2.20 | 0.0256 | 0.0917 | 0.1879 | 0.0003 | 1.73 |
| 13 | 2.24 | 0.0154 | 0.0546 | 0.1118 | 0.0007 | 2.88 |
| 14 | 2.36 | 0.0294 | 0.1052 | 0.2156 | 0.0001 | 1.51 |
| 15 | 2.42 | 0.0163 | 0.0611 | 0.1261 | 0.0007 | 2.57 |
| 16 | 2.46 | 0.0150 | 0.0557 | 0.1147 | 0.0007 | 2.83 |
| 17 | 2.60 | 0.0268 | 0.0927 | 0.1887 | 0.0020 | 1.68 |
| 18 | 2.71 | 0.0312 | 0.1061 | 0.2159 | 0.0006 | 1.49 |
| 19 | 2.80 | 0.0293 | 0.1004 | 0.2044 | 0.0005 | 1.58 |
| 20 | 2.91 | 0.0219 | 0.0777 | 0.1592 | 0.0009 | 2.03 |
| 21 | 2.95 | 0.0348 | 0.1189 | 0.2423 | 0.0012 | 1.33 |
| 22 | 3.00 | 0.0209 | 0.0733 | 0.1506 | 0.0009 | 2.15 |
| 23 | 3.04 | 0.0194 | 0.0682 | 0.1396 | 0.0024 | 2.25 |
| 24 | 3.11 | 0.0272 | 0.0938 | 0.1910 | 0.0011 | 1.68 |
| 25 | 3.22 | 0.0393 | 0.1256 | 0.2543 | 0.0005 | 1.26 |
| 26 | 3.29 | 0.0449 | 0.1481 | 0.3008 | 0.0009 | 1.07 |
| 27 | 3.34 | 0.0289 | 0.0968 | 0.1971 | 0.0009 | 1.63 |
| 28 | 3.43 | 0.0479 | 0.1547 | 0.3131 | 0.0021 | 1.02 |
| 29 | 3.56 | 0.0346 | 0.1150 | 0.2338 | 0.0005 | 1.38 |
| 30 | 3.64 | 0.0382 | 0.1300 | 0.2657 | 0.0004 | 1.22 |
| 31 | 3.69 | 0.0362 | 0.1288 | 0.2646 | 0.0015 | 1.22 |
| 32 | 3.73 | 0.0427 | 0.1406 | 0.2855 | 0.0010 | 1.12 |
| 33 | 3.78 | 0.0396 | 0.1295 | 0.2633 | 0.0010 | 1.22 |
| 34 | 3.87 | 0.0657 | 0.2094 | 0.4239 | 0.0008 | 0.757 |
| 35 | 3.90 | 0.0983 | 0.3052 | 0.6156 | 0.0006 | 0.520 |
| 36 | 3.97 | 0.0519 | 0.1703 | 0.3463 | 0.0012 | 0.928 |
| 37 | 4.20 | 0.0486 | 0.1572 | 0.3193 | 0.0018 | 1.00 |
| 38 | 4.25 | 0.0406 | 0.1365 | 0.2794 | 0.0016 | 1.15 |
| 39 | 4.31 | 0.0566 | 0.1826 | 0.3705 | 0.0012 | 0.866 |
| 40 | 4.43 | 0.0530 | 0.1759 | 0.3596 | 0.0013 | 0.898 |
| 41 | 4.55 | 0.0539 | 0.1821 | 0.3729 | 0.0004 | 0.872 |
| 42 | 4.60 | 0.0630 | 0.1995 | 0.4043 | 0.0012 | 0.793 |
| 43 | 4.74 | 0.0675 | 0.2167 | 0.4412 | 0.0006 | 0.732 |
| 44 | 4.83 | 0.0732 | 0.2325 | 0.4724 | 0.0009 | 0.682 |
| 45 | 4.86 | 0.0612 | 0.2055 | 0.4215 | 0.0004 | 0.773 |
| 46 | 5.04 | 0.0514 | 0.1653 | 0.3362 | 0.0008 | 0.958 |
| 47 | 5.08 | 0.0807 | 0.2562 | 0.5195 | 0.0005 | 0.620 |
| 48 | 5.16 | 0.0448 | 0.1503 | 0.3075 | 0.0007 | 1.05 |
| 49 | 5.29 | 0.0631 | 0.1964 | 0.3992 | 0.0016 | 0.804 |
| 50 | 5.50 | 0.0494 | 0.1581 | 0.3225 | 0.0006 | 1.00 |
| 51 | 5.50 | 0.0843 | 0.2788 | 0.5714 | 0.0010 | 0.569 |
| 52 | 5.68 | 0.0735 | 0.2326 | 0.4735 | 0.0014 | 0.680 |
| 53 | 5.84 | 0.0624 | 0.2072 | 0.4244 | 0.0023 | 0.760 |
| 54 | 5.97 | 0.0810 | 0.2556 | 0.5200 | 0.0007 | 0.621 |
| 55 | 6.24 | 0.0800 | 0.2669 | 0.5542 | 0.0009 | 0.594 |
| 56 | 6.34 | 0.0866 | 0.2784 | 0.5713 | 0.0009 | 0.570 |
| 57 | 6.48 | 0.0819 | 0.2603 | 0.5358 | 0.0002 | 0.611 |
| 58 | 6.75 | 0.0840 | 0.2644 | 0.5431 | 0.0014 | 0.599 |
| 59 | 6.87 | 0.0995 | 0.3237 | 0.6690 | 0.0006 | 0.491 |
| 60 | 7.04 | 0.1117 | 0.3362 | 0.6821 | 0.0000 | 0.473 |
| 61 | 7.51 | 0.0951 | 0.3025 | 0.6259 | 0.0023 | 0.522 |
| 62 | 7.54 | 0.0736 | 0.2413 | 0.5023 | 0.0020 | 0.654 |
| 63 | 7.80 | 0.0718 | 0.2309 | 0.4799 | 0.0011 | 0.686 |
| 64 | 8.12 | 0.0898 | 0.2909 | 0.6025 | 0.0024 | 0.543 |
| 65 | 8.47 | 0.0827 | 0.2413 | 0.4925 | 0.0000 | 0.660 |
| 66 | 8.73 | 0.1262 | 0.3456 | 0.6984 | 0.0026 | 0.457 |
| 67 | 8.78 | 0.1070 | 0.3246 | 0.6702 | 0.0014 | 0.488 |
| 68 | 8.90 | 0.1041 | 0.3155 | 0.6501 | 0.0013 | 0.502 |
| 69 | 9.25 | 0.1073 | 0.3238 | 0.6644 | 0.0036 | 0.486 |
| 70 | 9.37 | 0.0945 | 0.2684 | 0.5484 | 0.0013 | 0.590 |
| 71 | 9.88 | 0.0942 | 0.2777 | 0.5706 | 0.0011 | 0.571 |
| 72 | 10.03 | 0.0918 | 0.2859 | 0.5897 | 0.0019 | 0.553 |
| 73 | 10.26 | 0.0905 | 0.2823 | 0.5820 | 0.0044 | 0.555 |
| 74 | 10.49 | 0.0723 | 0.2578 | 0.5683 | 0.0025 | 0.611 |
| 75 | 10.76 | 0.0713 | 0.2004 | 0.4084 | 0.0019 | 0.787 |
| 76 | 11.07 | 0.1018 | 0.2864 | 0.5855 | 0.0000 | 0.556 |
| 77 | 11.50 | 0.1011 | 0.2811 | 0.5717 | 0.0090 | 0.549 |
| 78 | 11.53 | 0.0892 | 0.2459 | 0.5002 | 0.0083 | 0.626 |
| 79 | 11.68 | 0.1504 | 0.3533 | 0.6933 | 0.0064 | 0.442 |
| 80 | 11.78 | 0.1039 | 0.2712 | 0.5438 | 0.0018 | 0.583 |
| 81 | 12.21 | 0.0765 | 0.2250 | 0.4691 | 0.0002 | 0.707 |
| 82 | 12.66 | 0.1202 | 0.3345 | 0.6869 | 0.0047 | 0.469 |
| 83 | 12.74 | 0.1069 | 0.3063 | 0.6389 | 0.0049 | 0.511 |
| 84 | 12.95 | 0.0903 | 0.2411 | 0.4929 | 0.0094 | 0.635 |
| 85 | 13.15 | 0.1046 | 0.2902 | 0.5954 | 0.0000 | 0.548 |
| 86 | 13.34 | 0.1123 | 0.3220 | 0.6604 | 0.0076 | 0.483 |
| 87 | 13.54 | 0.0974 | 0.2708 | 0.5564 | 0.0041 | 0.579 |
| 88 | 13.74 | 0.1619 | 0.3888 | 0.7716 | 0.0097 | 0.399 |
| 89 | 13.87 | 0.0919 | 0.2371 | 0.4769 | 0.0008 | 0.669 |
| 90 | 14.20 | 0.1059 | 0.2799 | 0.5650 | 0.0000 | 0.569 |
| 91 | 14.69 | 0.1524 | 0.3878 | 0.7745 | 0.0000 | 0.410 |
| 92 | 14.71 | 0.1104 | 0.2882 | 0.5856 | 0.0000 | 0.552 |
| 93 | 15.37 | 0.2114 | 0.5520 | 1.1147 | 0.0065 | 0.285 |
| 94 | 15.46 | 0.1954 | 0.4454 | 0.8768 | 0.0176 | 0.344 |
| 95 | 15.66 | 0.1464 | 0.3408 | 0.6727 | 0.0138 | 0.449 |
| 96 | 15.76 | 0.1664 | 0.3965 | 0.7921 | 0.0063 | 0.395 |
| 97 | 16.08 | 0.1207 | 0.2803 | 0.5608 | 0.0030 | 0.562 |
| 98 | 16.40 | 0.1532 | 0.3417 | 0.6709 | 0.0020 | 0.463 |
| 99 | 16.53 | 0.1339 | 0.3133 | 0.6283 | 0.0105 | 0.491 |
| 100 | 16.85 | 0.1142 | 0.2681 | 0.5382 | 0.0031 | 0.587 |
| 101 | 17.31 | 0.1119 | 0.2445 | 0.4788 | 0.0131 | 0.618 |
| 102 | 17.63 | 0.1002 | 0.2226 | 0.4377 | 0.0000 | 0.715 |
| 103 | 17.88 | 0.1650 | 0.3395 | 0.6501 | 0.0074 | 0.459 |
| 104 | 19.10 | 0.1625 | 0.3356 | 0.6555 | 0.0137 | 0.456 |
| 105 | 20.55 | 0.0970 | 0.1970 | 0.3803 | 0.0261 | 0.713 |
| 106 | 20.91 | 0.1571 | 0.2829 | 0.5244 | 0.0076 | 0.548 |
| 107 | 21.21 | 0.1202 | 0.2261 | 0.4232 | 0.0913 | 0.501 |
| 108 | 21.38 | 0.0810 | 0.1492 | 0.2745 | 0.0000 | 1.07 |
| 109 | 21.84 | 0.1646 | 0.2796 | 0.5118 | 0.0001 | 0.569 |
| 110 | 22.14 | 0.1715 | 0.2964 | 0.5419 | 0.0217 | 0.500 |
| 111 | 22.34 | 0.1404 | 0.2391 | 0.4325 | 0.0301 | 0.591 |
| 112 | 22.56 | 0.2491 | 0.4049 | 0.7219 | 0.0469 | 0.352 |
| 113 | 22.96 | 0.1134 | 0.1871 | 0.3346 | 0.0113 | 0.802 |
| 114 | 23.44 | 0.1815 | 0.3099 | 0.5669 | 0.0548 | 0.436 |
| 115 | 24.49 | 0.0763 | 0.1279 | 0.2277 | 0.2367 | 0.436 |
| 116 | 24.71 | 0.1834 | 0.2736 | 0.4717 | 0.0780 | 0.453 |
| 117 | 24.88 | 0.1165 | 0.1763 | 0.3047 | 0.1522 | 0.484 |
| 118 | 25.75 | 0.1400 | 0.2385 | 0.4322 | 0.0000 | 0.667 |
| 119 | 26.34 | 0.1899 | 0.3771 | 0.7076 | 0.0842 | 0.345 |
| 120 | 26.71 | 0.1039 | 0.1766 | 0.3209 | 0.3730 | 0.290 |
| 121 | 27.41 | 0.1238 | 0.2703 | 0.5155 | 0.0986 | 0.431 |
| 122 | 27.55 | 0.1836 | 0.2910 | 0.5109 | 0.0000 | 0.547 |
| 123 | 28.34 | 0.0930 | 0.1798 | 0.3352 | 0.0000 | 0.885 |
| 124 | 28.84 | 0.1181 | 0.2220 | 0.4037 | 0.0000 | 0.717 |
| 125 | 29.20 | 0.1275 | 0.2019 | 0.3516 | 0.0524 | 0.626 |
| 126 | 29.86 | 0.0688 | 0.1351 | 0.2500 | 0.0561 | 0.832 |
| 127 | 30.51 | 0.0711 | 0.1316 | 0.2379 | 0.0406 | 0.924 |
| 128 | 31.14 | 0.0961 | 0.1647 | 0.2904 | 0.1033 | 0.594 |
| 129 | 31.31 | 0.0828 | 0.1440 | 0.2547 | 0.0236 | 0.950 |
| 130 | 31.90 | 0.1144 | 0.1612 | 0.2657 | 0.0000 | 0.987 |
| 131 | 32.55 | 0.0719 | 0.1289 | 0.2304 | 0.0904 | 0.726 |
| 132 | 33.64 | 0.1236 | 0.1939 | 0.3292 | 0.0000 | 0.821 |

Over the whole mesh at 300 K, with the branches numbered by frequency and the means weighted by heat capacity:

| Branch | Mean THz | Heat capacity (kJ/(m³ K)) | Mean speed (km/s) | Mean width (THz) | Particle conductivity (mW/(m K)) |
| --- | --- | --- | --- | --- | --- |
| 1 | 1.00 | 22.5 | 1.069 | 0.0491 | 76.0 |
| 2 | 1.14 | 22.5 | 1.073 | 0.0494 | 100.1 |
| 3 | 1.35 | 22.5 | 0.844 | 0.0637 | 44.0 |
| 4 | 1.49 | 22.7 | 0.638 | 0.0698 | 11.7 |
| 5 | 1.64 | 22.7 | 0.504 | 0.0838 | 5.7 |
| 6 | 1.74 | 22.6 | 0.398 | 0.0932 | 3.0 |
| 7 | 1.84 | 22.6 | 0.373 | 0.0831 | 2.6 |
| 8 | 1.93 | 22.6 | 0.396 | 0.0760 | 3.1 |
| 9 | 2.02 | 22.6 | 0.341 | 0.0720 | 2.7 |
| 10 | 2.10 | 22.6 | 0.354 | 0.0720 | 3.0 |
| 11 | 2.18 | 22.6 | 0.330 | 0.0722 | 2.3 |
| 12 | 2.25 | 22.5 | 0.308 | 0.0751 | 1.9 |
| 13 | 2.32 | 22.5 | 0.326 | 0.0713 | 2.3 |
| 14 | 2.40 | 22.5 | 0.275 | 0.0756 | 1.6 |
| 15 | 2.47 | 22.5 | 0.309 | 0.0741 | 1.8 |
| 16 | 2.53 | 22.5 | 0.298 | 0.0818 | 1.7 |
| 17 | 2.60 | 22.5 | 0.278 | 0.0922 | 1.3 |
| 18 | 2.68 | 22.4 | 0.331 | 0.0928 | 1.8 |
| 19 | 2.76 | 22.4 | 0.332 | 0.0944 | 1.8 |
| 20 | 2.85 | 22.4 | 0.345 | 0.0877 | 2.0 |
| 21 | 2.92 | 22.4 | 0.324 | 0.0947 | 1.6 |
| 22 | 2.99 | 22.4 | 0.309 | 0.0997 | 1.3 |
| 23 | 3.06 | 22.3 | 0.257 | 0.0996 | 1.0 |
| 24 | 3.13 | 22.3 | 0.273 | 0.1062 | 1.1 |
| 25 | 3.20 | 22.3 | 0.300 | 0.1053 | 1.2 |
| 26 | 3.28 | 22.3 | 0.307 | 0.1155 | 1.2 |
| 27 | 3.36 | 22.2 | 0.315 | 0.1124 | 1.2 |
| 28 | 3.44 | 22.2 | 0.317 | 0.1312 | 1.1 |
| 29 | 3.52 | 22.2 | 0.331 | 0.1563 | 1.2 |
| 30 | 3.62 | 22.2 | 0.359 | 0.1476 | 1.4 |
| 31 | 3.68 | 22.1 | 0.264 | 0.1371 | 0.7 |
| 32 | 3.75 | 22.1 | 0.311 | 0.1481 | 1.0 |
| 33 | 3.82 | 22.1 | 0.270 | 0.1369 | 0.8 |
| 34 | 3.90 | 22.1 | 0.343 | 0.1315 | 1.3 |
| 35 | 3.97 | 22.0 | 0.310 | 0.1434 | 1.0 |
| 36 | 4.06 | 22.0 | 0.341 | 0.1440 | 1.2 |
| 37 | 4.16 | 22.0 | 0.291 | 0.1424 | 0.9 |
| 38 | 4.23 | 21.9 | 0.325 | 0.1477 | 1.1 |
| 39 | 4.34 | 21.9 | 0.334 | 0.1791 | 0.9 |
| 40 | 4.42 | 21.9 | 0.337 | 0.1896 | 0.9 |
| 41 | 4.52 | 21.8 | 0.347 | 0.1995 | 0.9 |
| 42 | 4.61 | 21.8 | 0.313 | 0.2171 | 0.7 |
| 43 | 4.71 | 21.7 | 0.375 | 0.2249 | 0.9 |
| 44 | 4.81 | 21.7 | 0.345 | 0.2313 | 0.7 |
| 45 | 4.90 | 21.6 | 0.339 | 0.2205 | 0.7 |
| 46 | 5.00 | 21.6 | 0.325 | 0.2113 | 0.7 |
| 47 | 5.11 | 21.6 | 0.293 | 0.1937 | 0.6 |
| 48 | 5.21 | 21.5 | 0.306 | 0.2053 | 0.7 |
| 49 | 5.31 | 21.5 | 0.378 | 0.2053 | 1.0 |
| 50 | 5.41 | 21.4 | 0.392 | 0.2151 | 1.0 |
| 51 | 5.55 | 21.3 | 0.371 | 0.2180 | 1.0 |
| 52 | 5.70 | 21.3 | 0.373 | 0.2038 | 1.0 |
| 53 | 5.83 | 21.2 | 0.405 | 0.2271 | 1.0 |
| 54 | 6.01 | 21.1 | 0.509 | 0.2335 | 1.6 |
| 55 | 6.26 | 21.0 | 0.410 | 0.2557 | 0.9 |
| 56 | 6.39 | 20.9 | 0.449 | 0.2589 | 1.1 |
| 57 | 6.59 | 20.8 | 0.450 | 0.2910 | 1.0 |
| 58 | 6.76 | 20.7 | 0.386 | 0.2950 | 0.7 |
| 59 | 6.91 | 20.6 | 0.460 | 0.3068 | 1.0 |
| 60 | 7.15 | 20.5 | 0.395 | 0.3010 | 0.7 |
| 61 | 7.41 | 20.3 | 0.492 | 0.2805 | 1.3 |
| 62 | 7.57 | 20.2 | 0.350 | 0.2708 | 0.7 |
| 63 | 7.77 | 20.1 | 0.383 | 0.2764 | 0.8 |
| 64 | 8.07 | 19.9 | 0.372 | 0.2888 | 0.6 |
| 65 | 8.32 | 19.7 | 0.454 | 0.2879 | 0.9 |
| 66 | 8.72 | 19.4 | 0.315 | 0.3142 | 0.5 |
| 67 | 8.89 | 19.3 | 0.350 | 0.3348 | 0.5 |
| 68 | 9.03 | 19.2 | 0.455 | 0.2965 | 0.9 |
| 69 | 9.22 | 19.1 | 0.376 | 0.2913 | 0.6 |
| 70 | 9.46 | 18.9 | 0.386 | 0.3170 | 0.5 |
| 71 | 9.70 | 18.7 | 0.375 | 0.2909 | 0.6 |
| 72 | 9.94 | 18.5 | 0.553 | 0.2614 | 1.4 |
| 73 | 10.23 | 18.3 | 0.301 | 0.2745 | 0.4 |
| 74 | 10.52 | 18.1 | 0.322 | 0.2479 | 0.5 |
| 75 | 10.86 | 17.8 | 0.422 | 0.2245 | 0.9 |
| 76 | 11.26 | 17.5 | 0.438 | 0.2739 | 0.7 |
| 77 | 11.52 | 17.3 | 0.237 | 0.2883 | 0.2 |
| 78 | 11.66 | 17.2 | 0.284 | 0.2745 | 0.4 |
| 79 | 11.82 | 17.1 | 0.286 | 0.3077 | 0.4 |
| 80 | 11.98 | 16.9 | 0.414 | 0.3091 | 0.8 |
| 81 | 12.18 | 16.8 | 0.131 | 0.2895 | 0.1 |
| 82 | 12.61 | 16.4 | 0.300 | 0.3266 | 0.3 |
| 83 | 12.79 | 16.3 | 0.335 | 0.2923 | 0.4 |
| 84 | 12.99 | 16.1 | 0.255 | 0.2459 | 0.3 |
| 85 | 13.23 | 15.9 | 0.172 | 0.3481 | 0.1 |
| 86 | 13.36 | 15.8 | 0.281 | 0.3796 | 0.2 |
| 87 | 13.55 | 15.6 | 0.359 | 0.3241 | 0.4 |
| 88 | 13.75 | 15.5 | 0.316 | 0.2980 | 0.4 |
| 89 | 14.00 | 15.2 | 0.364 | 0.3392 | 0.4 |
| 90 | 14.31 | 15.0 | 0.331 | 0.2992 | 0.4 |
| 91 | 14.62 | 14.7 | 0.293 | 0.3154 | 0.2 |
| 92 | 14.88 | 14.5 | 0.377 | 0.3564 | 0.4 |
| 93 | 15.32 | 14.1 | 0.203 | 0.5654 | 0.1 |
| 94 | 15.48 | 14.0 | 0.167 | 0.4288 | 0.1 |
| 95 | 15.68 | 13.8 | 0.246 | 0.3724 | 0.2 |
| 96 | 15.81 | 13.7 | 0.365 | 0.3830 | 0.4 |
| 97 | 16.03 | 13.5 | 0.387 | 0.3213 | 0.4 |
| 98 | 16.26 | 13.3 | 0.368 | 0.3251 | 0.3 |
| 99 | 16.56 | 13.1 | 0.376 | 0.3304 | 0.4 |
| 100 | 16.93 | 12.8 | 0.358 | 0.3543 | 0.3 |
| 101 | 17.31 | 12.5 | 0.365 | 0.3207 | 0.3 |
| 102 | 17.76 | 12.1 | 0.311 | 0.3193 | 0.3 |
| 103 | 17.92 | 12.0 | 0.423 | 0.3163 | 0.5 |
| 104 | 19.12 | 11.0 | 0.421 | 0.3845 | 0.3 |
| 105 | 20.63 | 9.9 | 0.487 | 0.2539 | 0.6 |
| 106 | 20.98 | 9.6 | 0.324 | 0.2584 | 0.2 |
| 107 | 21.20 | 9.4 | 0.170 | 0.3044 | 0.1 |
| 108 | 21.47 | 9.3 | 0.219 | 0.2459 | 0.1 |
| 109 | 21.94 | 8.9 | 0.414 | 0.3269 | 0.4 |
| 110 | 22.18 | 8.7 | 0.541 | 0.3742 | 0.4 |
| 111 | 22.39 | 8.6 | 0.419 | 0.3646 | 0.3 |
| 112 | 22.64 | 8.4 | 0.551 | 0.2840 | 0.8 |
| 113 | 23.06 | 8.2 | 0.438 | 0.2199 | 0.5 |
| 114 | 23.35 | 8.0 | 0.479 | 0.2801 | 0.5 |
| 115 | 24.49 | 7.2 | 0.090 | 0.3765 | 0.0 |
| 116 | 24.76 | 7.1 | 0.249 | 0.2493 | 0.1 |
| 117 | 24.89 | 7.0 | 0.103 | 0.3701 | 0.0 |
| 118 | 25.84 | 6.4 | 0.313 | 0.3951 | 0.1 |
| 119 | 26.41 | 6.1 | 0.387 | 0.3839 | 0.2 |
| 120 | 26.74 | 5.9 | 0.219 | 0.4266 | 0.1 |
| 121 | 27.39 | 5.6 | 0.325 | 0.3446 | 0.1 |
| 122 | 27.79 | 5.4 | 0.480 | 0.3510 | 0.3 |
| 123 | 28.59 | 5.0 | 0.635 | 0.2890 | 0.6 |
| 124 | 28.91 | 4.9 | 0.322 | 0.5066 | 0.1 |
| 125 | 29.25 | 4.7 | 0.241 | 0.4670 | 0.1 |
| 126 | 29.98 | 4.4 | 0.588 | 0.1828 | 0.6 |
| 127 | 30.57 | 4.2 | 0.289 | 0.2320 | 0.1 |
| 128 | 31.14 | 3.9 | 0.344 | 0.2591 | 0.1 |
| 129 | 31.52 | 3.8 | 0.625 | 0.1921 | 0.6 |
| 130 | 32.08 | 3.6 | 0.408 | 0.2501 | 0.2 |
| 131 | 32.65 | 3.4 | 0.595 | 0.2584 | 0.5 |
| 132 | 33.77 | 3.0 | 0.454 | 0.3453 | 0.2 |

The heat capacity comes to 2.22 MJ/(m³ K), and the last column to 0.339 W/(m K). The mean mode moves at 0.37 km/s and has a width of 0.21 THz, against a mean spacing between branches of 34.01/132 = 0.26 THz. Weighted by the particle conductivity, the median speed is 1.63 km/s, the median lifetime 4.7 ps and the median mean free path 9.1 nm.

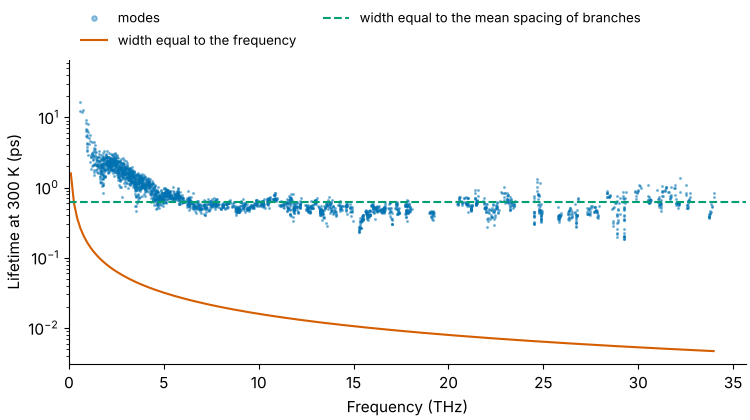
The lifetimes at 300 K of 2,500 modes of S12, picked at random from the mesh's distinct wave vectors. Modes below the dashed line overlap their neighbours, as do some above it where branches crowd. Below the solid line a mode would hardly oscillate, and none of those drawn lies there.

### The conductivity

Conductivities are in W/(m K). x, y and z are the Cartesian axes in which the conventional cell's unit vectors are a = (1.000, 0.000, 0.000), b = (−0.263, 0.965, 0.000), c = (0.000, −0.308, 0.951).

| T (K) | xx | yy | zz | yz | xz | xy | Mean as particles | Mean between branches | Mean in total | Width ÷ frequency, capped at 100%, mean by heat capacity |
| --- | --- | --- | --- | --- | --- | --- | --- | --- | --- | --- |
| 50 | 2.300 | 3.194 | 2.147 | 0.235 | −0.013 | 0.116 | 2.503 | 0.044 | 2.547 | 0.5% |
| 100 | 1.061 | 1.477 | 1.006 | 0.132 | −0.006 | 0.049 | 1.029 | 0.153 | 1.182 | 1.1% |
| 150 | 0.809 | 1.130 | 0.786 | 0.112 | −0.004 | 0.030 | 0.667 | 0.242 | 0.908 | 1.7% |
| 200 | 0.715 | 1.002 | 0.713 | 0.106 | −0.003 | 0.021 | 0.499 | 0.311 | 0.810 | 2.3% |
| 300 | 0.651 | 0.917 | 0.675 | 0.108 | −0.002 | 0.011 | 0.339 | 0.409 | 0.748 | 3.2% |
| 400 | 0.633 | 0.894 | 0.676 | 0.112 | −0.001 | 0.006 | 0.260 | 0.475 | 0.734 | 4.2% |
| 500 | 0.628 | 0.887 | 0.686 | 0.116 | −0.001 | 0.003 | 0.211 | 0.522 | 0.733 | 5.1% |
| 600 | 0.627 | 0.885 | 0.697 | 0.119 | −0.001 | 0.001 | 0.179 | 0.558 | 0.737 | 6.0% |
| 750 | 0.631 | 0.887 | 0.715 | 0.123 | 0.000 | −0.001 | 0.145 | 0.599 | 0.744 | 7.4% |
| 900 | 0.636 | 0.890 | 0.731 | 0.126 | 0.000 | −0.002 | 0.122 | 0.631 | 0.752 | 8.8% |

At 300 K the principal values are 0.633, 0.652 and 0.958, and the terms between branches give 55% of the mean. From 300 to 600 K the mean goes as T to the power −0.02, where particles with a classical heat capacity would give −1. The value at 50 K hangs on few modes, and is the least sure.

With the heat capacity C, the mean conductivity gives the diffusivity κ/C, which sets how fast a change of temperature spreads, and the effusivity √(κC), which sets how much heat a surface takes up.

| T (K) | κ (W/(m K)) | C (MJ/(m³ K)) | Diffusivity (mm²/s) | Effusivity (W √s/(m² K)) |
| --- | --- | --- | --- | --- |
| 100 | 1.18 | 1.16 | 1.02 | 1170 |
| 300 | 0.748 | 2.22 | 0.337 | 1290 |
| 600 | 0.737 | 2.72 | 0.271 | 1410 |

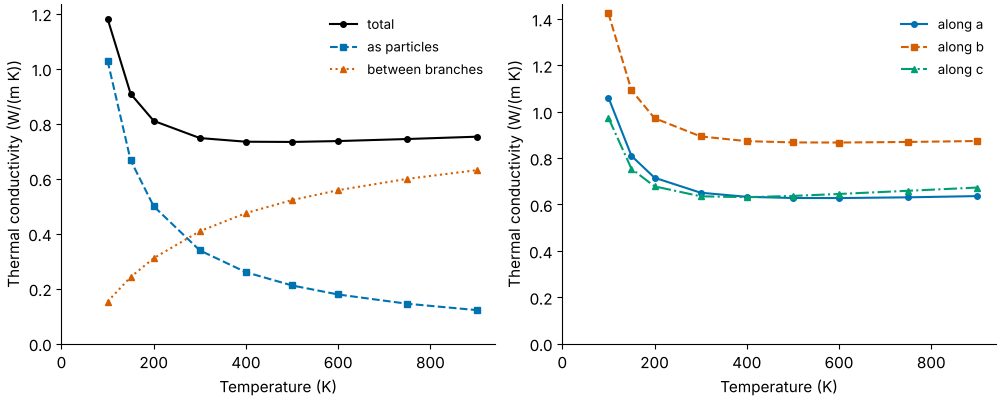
The lattice's thermal conductivity of S12, from the first run (on a mesh, with Lorentzian lines), as the mean over directions with its two parts (left), and in total along the conventional cell's axes (right).

### Which phonons carry it

| Frequency (THz) | Particle conductivity at 300 K (mW/(m K)) |
| --- | --- |
| 0.00 to 1.70 | 237.7 |
| 1.70 to 3.40 | 41.3 |
| 3.40 to 5.10 | 18.4 |
| 5.10 to 6.80 | 11.2 |
| 6.80 to 8.50 | 6.1 |
| 8.50 to 10.19 | 4.9 |
| 10.19 to 11.89 | 3.8 |
| 11.89 to 13.59 | 2.3 |
| 13.59 to 15.29 | 2.0 |
| 15.29 to 16.99 | 2.0 |
| 16.99 to 18.69 | 1.1 |
| 18.69 to 20.39 | 0.3 |
| 20.39 to 22.09 | 1.5 |
| 22.09 to 23.79 | 2.3 |
| 23.79 to 25.49 | 0.2 |
| 25.49 to 27.18 | 0.3 |
| 27.18 to 28.88 | 1.1 |
| 28.88 to 30.58 | 0.9 |
| 30.58 to 32.28 | 0.9 |
| 32.28 to 33.98 | 0.7 |

| Mean free path up to (nm) | Share of the particle conductivity |
| --- | --- |
| 0.12 | 0.4% |
| 0.24 | 3.7% |
| 0.48 | 13.4% |
| 0.96 | 24.8% |
| 1.9 | 32.4% |
| 3.9 | 38.2% |
| 7.7 | 45.6% |
| 15 | 63.3% |
| 31 | 86.9% |

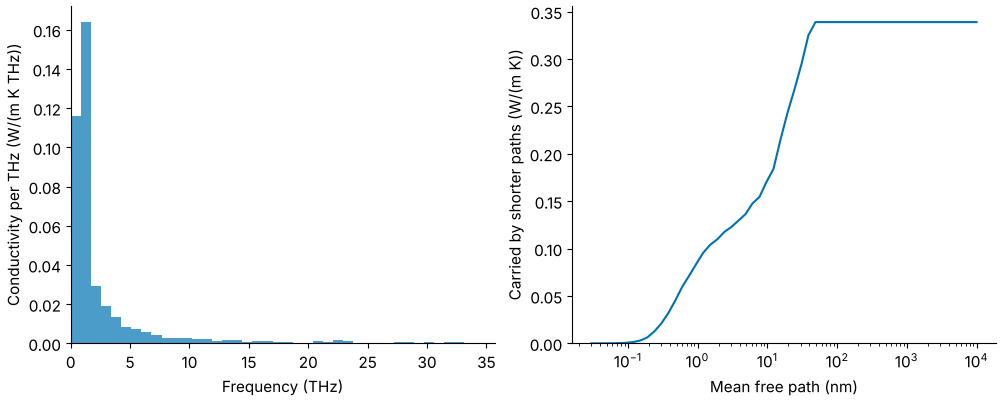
Which phonons of S12 carry the particle part of the conductivity at 300 K, by frequency (left) and accumulated over mean free path (right). Half of it comes from under 1.1 THz, and half from paths shorter than 9.1 nm.

Walls a distance L apart add a rate of about v/L to each mode. This is the mean conductivity with them, taking the terms between branches as unchanged, beside that of an isotopically pure crystal.

| T (K) | Large crystal | L = 10 nm | L = 30 nm | L = 100 nm | L = 1,000 nm | No isotopes |
| --- | --- | --- | --- | --- | --- | --- |
| 100 | 1.18 | 0.492 | 0.672 | 0.890 | 1.13 | 1.19 |
| 300 | 0.748 | 0.606 | 0.665 | 0.712 | 0.743 | 0.750 |
| 600 | 0.737 | 0.686 | 0.711 | 0.727 | 0.736 | 0.739 |

### Convergence

At 300 K, as means over directions in W/(m K):

| Run | Wave vectors | Range of the constants (Å) | As particles | Between branches | Total |
| --- | --- | --- | --- | --- | --- |
| Main | 108 | 5.06 | 0.339 | 0.409 | 0.748 |
| Coarser mesh | 48 | 5.06 | 0.280 | 0.411 | 0.691 |
| Coarser mesh and shorter range | 48 | 4.15 | 0.255 | 0.416 | 0.672 |

The bar below also uses the test against r²SCAN+rVV10 that was made for the thermal expansion, in which the potential's harmonic forces were 1.01 times DFT's, and its anharmonic ones 1.03 times.

The runs' differences give an error bar on the mean at 300 K. Where the finer mesh gives more, what a mesh misses is taken to go as its spacing. The particle part goes as the harmonic constants to the power 3.5, over the square of the cubic ones, and the coherence roughly as the root of the harmonic ones. Scaling each set to match DFT's forces gives the last two rows.

| Source | Arithmetic | Change (W/(m K)) |
| --- | --- | --- |
| Mesh, carried on to an endless one | (0.748 − 0.691)/(∛(108/48) − 1) | 0.184 |
| Range of the constants | 0.672 − 0.691 | −0.019 |
| The potential against DFT, in the particle part | 0.339 × (1.03²/1.01^3.5 − 1) | 0.008 |
| The potential against DFT, in the coherence | 0.409 × (1/√1.01 − 1) | −0.002 |

The root of the sum of their squares is 0.185 W/(m K).

A finite mesh misses the longest sound waves, and relaxation times treat collisions that keep the crystal momentum as if they resisted the flow. Both tend to make the value too low, and leaving out four-phonon scattering and defects makes it too high.

## The polymorph's values

At 300 K the mean is 0.75 ± 0.19 W/(m K). That bar is the mean's alone, and covers the mesh and the range of the third-order constants, and the potential's difference from DFT. It doesn't cover the harmonic supercell's size, four-phonon scattering, the shift of frequencies with temperature or defects, which may matter more.

At 300 K S12 conducts 0.651, 0.893 and 0.635 W/(m K) along its conventional axes a, b and c. Half of its particle part comes from mean free paths under 9.1 nm, and grains of 30 nm would bring the mean down to 0.665 W/(m K).

For Cu in S12 43% of the rms force isn't harmonic at 600 K, so that element's motion is rough from there. No separate long-range electric term is added to the phonons, so the splitting of longitudinal from transverse optical modes is missing at Γ and rough near it. The values are for a perfect crystal, and assume that the phase survives at each temperature.






Further known sources of error: the Lorentzian lines, which overstate the terms between branches.